# Photoelasticity: Cs5NaSb2O8, polymorph F1

The nominal charges in Cs5NaSb2O8 are Cs +1, Na +1, Sb +5 and O -2.

The state of this polymorph that was run is F1-4.

The modes are from r²SCAN+rVV10, and the response to a field from r²SCAN, in our DFT code. The log of the vibrations tells of the occupations.

A strain changes the refractive indices. The photoelastic tensor p is the slope of the inverse of ε∞ against the strain.

The relaxed cell was strained in each of the six ways, in both senses, with the atoms held at their fractional places. The stress in GPa, positive in tension, and the forces in eV/Å are from r²SCAN+rVV10 on a mesh of 3×3×3 k-points. ε∞ is from r²SCAN on a mesh of 2×2×2. Shears are engineering strains, and tensors are listed as xx, yy, zz, yz, xz and xy. Our DFT code returned:

```
strain xx +1%
stress 1.2663 0.2502 0.3900 -0.0021 0.0010 0.0024
ε∞ 2.895121 2.891005 2.911231 -0.000317 -0.000227 -0.000002
O1 0.03086 -0.01902 0.05439
O2 -0.03086 0.01902 -0.05439
O3 0.03512 0.02228 -0.05889
O4 -0.03512 -0.02228 0.05889
O5 0.03443 -0.02036 -0.05777
O6 -0.00055 -0.01869 -0.00048
O7 0.03083 0.01712 0.05562
O8 -0.00073 0.02076 -0.00015
O9 -0.03443 0.02036 0.05777
O10 0.00055 0.01869 0.00048
O11 -0.03083 -0.01712 -0.05562
O12 0.00073 -0.02076 0.00015
O13 0.43251 0.06464 0.00266
O14 -0.43251 -0.06464 -0.00266
O15 0.43374 -0.06374 0.00296
O16 -0.43374 0.06374 -0.00296
Na1 0.00064 -0.00051 -0.00048
Na2 -0.00064 0.00051 0.00048
Sb1 -0.32006 0.09627 -0.00560
Sb2 0.32006 -0.09627 0.00560
Sb3 -0.32089 -0.09827 -0.00516
Sb4 0.32089 0.09827 0.00516
Cs1 -0.00052 -0.00009 -0.00016
Cs2 0.00052 0.00009 0.00016
Cs3 -0.04027 0.00031 0.00012
Cs4 0.04027 -0.00031 -0.00012
Cs5 -0.04007 -0.00021 0.00002
Cs6 0.04007 0.00021 -0.00002
Cs7 -0.00006 0.00044 -0.00095
Cs8 -0.00003 -0.00010 0.00003
Cs9 0.00006 -0.00044 0.00095
Cs10 0.00003 0.00010 -0.00003

strain xx -1%
stress -1.3816 -0.2578 -0.3998 0.0026 -0.0016 0.0013
ε∞ 2.907445 2.911263 2.932770 -0.000283 -0.000279 -0.000002
O1 -0.02909 0.01593 -0.05208
O2 0.02909 -0.01593 0.05208
O3 -0.03178 -0.01916 0.05369
O4 0.03178 0.01916 -0.05369
O5 -0.03082 0.01661 0.05441
O6 -0.00006 0.01725 0.00045
O7 -0.02717 -0.01360 -0.04945
O8 0.00010 -0.01578 0.00032
O9 0.03082 -0.01661 -0.05441
O10 0.00006 -0.01725 -0.00045
O11 0.02717 0.01360 0.04945
O12 -0.00010 0.01578 -0.00032
O13 -0.47468 -0.07233 -0.00310
O14 0.47468 0.07233 0.00310
O15 -0.47415 0.07166 -0.00331
O16 0.47415 -0.07166 0.00331
Na1 0.00056 0.00014 -0.00065
Na2 -0.00056 -0.00014 0.00065
Sb1 0.37163 -0.10566 0.00652
Sb2 -0.37163 0.10566 -0.00652
Sb3 0.36975 0.10572 0.00495
Sb4 -0.36975 -0.10572 -0.00495
Cs1 -0.00007 -0.00009 -0.00022
Cs2 0.00007 0.00009 0.00022
Cs3 0.04417 -0.00023 -0.00005
Cs4 -0.04417 0.00023 0.00005
Cs5 0.04438 0.00051 -0.00012
Cs6 -0.04438 -0.00051 0.00012
Cs7 0.00060 -0.00051 -0.00102
Cs8 0.00017 0.00027 -0.00001
Cs9 -0.00060 0.00051 0.00102
Cs10 -0.00017 -0.00027 0.00001

strain yy +1%
stress 0.2501 1.2664 0.3900 0.0016 -0.0023 0.0014
ε∞ 2.890950 2.895165 2.911226 -0.000269 -0.000290 0.000000
O1 0.01944 -0.03417 0.05738
O2 -0.01944 0.03417 -0.05738
O3 0.02269 0.03615 -0.06037
O4 -0.02269 -0.03615 0.06037
O5 0.01942 -0.03142 -0.05440
O6 -0.06381 -0.43270 -0.00334
O7 0.01718 0.02973 0.05453
O8 -0.06455 0.43383 0.00574
O9 -0.01942 0.03142 0.05440
O10 0.06381 0.43270 0.00334
O11 -0.01718 -0.02973 -0.05453
O12 0.06455 -0.43383 -0.00574
O13 0.01921 0.00081 0.00037
O14 -0.01921 -0.00081 -0.00037
O15 0.01984 -0.00045 -0.00049
O16 -0.01984 0.00045 0.00049
Na1 0.00058 -0.00011 -0.00056
Na2 -0.00058 0.00011 0.00056
Sb1 0.09897 -0.32090 -0.01075
Sb2 -0.09897 0.32090 0.01075
Sb3 0.09653 0.32072 0.00592
Sb4 -0.09653 -0.32072 -0.00592
Cs1 0.00005 -0.00064 -0.00020
Cs2 -0.00005 0.00064 0.00020
Cs3 0.00041 -0.04026 -0.00023
Cs4 -0.00041 0.04026 0.00023
Cs5 0.00052 0.04045 0.00028
Cs6 -0.00052 -0.04045 -0.00028
Cs7 0.00039 -0.00042 -0.00096
Cs8 0.00018 -0.00010 -0.00001
Cs9 -0.00039 0.00042 0.00096
Cs10 -0.00018 0.00010 0.00001

strain yy -1%
stress -0.2579 -1.3814 -0.3998 -0.0021 0.0023 0.0025
ε∞ 2.911213 2.907506 2.932774 -0.000332 -0.000214 -0.000005
O1 -0.01750 0.03139 -0.05523
O2 0.01750 -0.03139 0.05523
O3 -0.01922 -0.03316 0.05522
O4 0.01922 0.03316 -0.05522
O5 -0.01554 0.02782 0.05087
O6 0.07157 0.47539 0.00371
O7 -0.01320 -0.02650 -0.04833
O8 0.07238 -0.47287 -0.00635
O9 0.01554 -0.02782 -0.05087
O10 -0.07157 -0.47539 -0.00371
O11 0.01320 0.02650 0.04833
O12 -0.07238 0.47287 0.00635
O13 -0.01733 -0.00004 -0.00048
O14 0.01733 0.00004 0.00048
O15 -0.01612 0.00001 0.00060
O16 0.01612 -0.00001 -0.00060
Na1 0.00059 -0.00033 -0.00055
Na2 -0.00059 0.00033 0.00055
Sb1 -0.10518 0.36907 0.01216
Sb2 0.10518 -0.36907 -0.01216
Sb3 -0.10525 -0.37106 -0.00721
Sb4 0.10525 0.37106 0.00721
Cs1 -0.00069 0.00050 -0.00017
Cs2 0.00069 -0.00050 0.00017
Cs3 -0.00031 0.04413 0.00036
Cs4 0.00031 -0.04413 -0.00036
Cs5 -0.00001 -0.04395 -0.00033
Cs6 0.00001 0.04395 0.00033
Cs7 0.00009 0.00042 -0.00100
Cs8 -0.00006 0.00026 0.00003
Cs9 -0.00009 -0.00042 0.00100
Cs10 0.00006 -0.00026 -0.00003

strain zz +1%
stress 0.3830 0.3832 1.1586 0.0003 0.0005 0.0017
ε∞ 2.891790 2.891848 2.918357 -0.000331 -0.000269 -0.000003
O1 0.11505 -0.11844 0.26694
O2 -0.11505 0.11844 -0.26694
O3 0.11632 0.11787 -0.25948
O4 -0.11632 -0.11787 0.25948
O5 0.11865 -0.11529 -0.26866
O6 0.01626 -0.01000 -0.00051
O7 0.11745 0.11586 0.27880
O8 0.01622 0.01186 0.00107
O9 -0.11865 0.11529 0.26866
O10 -0.01626 0.01000 0.00051
O11 -0.11745 -0.11586 -0.27880
O12 -0.01622 -0.01186 -0.00107
O13 0.01025 -0.01615 -0.00022
O14 -0.01025 0.01615 0.00022
O15 0.01112 0.01635 0.00093
O16 -0.01112 -0.01635 -0.00093
Na1 0.00054 0.00007 -0.00054
Na2 -0.00054 -0.00007 0.00054
Sb1 0.20649 0.20508 0.01747
Sb2 -0.20649 -0.20508 -0.01747
Sb3 0.20586 -0.20613 -0.00107
Sb4 -0.20586 0.20613 0.00107
Cs1 -0.00061 -0.00024 -0.00020
Cs2 0.00061 0.00024 0.00020
Cs3 0.00330 0.00330 -0.00084
Cs4 -0.00330 -0.00330 0.00084
Cs5 0.00351 -0.00310 -0.00035
Cs6 -0.00351 0.00310 0.00035
Cs7 0.00003 -0.00042 -0.00096
Cs8 -0.00027 -0.00014 0.00001
Cs9 -0.00003 0.00042 0.00096
Cs10 0.00027 0.00014 -0.00001

strain zz -1%
stress -0.4072 -0.4071 -1.2335 -0.0003 -0.0010 0.0021
ε∞ 2.910391 2.910438 2.925883 -0.000266 -0.000235 -0.000001
O1 -0.12389 0.12648 -0.27980
O2 0.12389 -0.12648 0.27980
O3 -0.12333 -0.12537 0.26808
O4 0.12333 0.12537 -0.26808
O5 -0.12593 0.12232 0.28052
O6 -0.01759 0.00792 0.00044
O7 -0.12488 -0.12360 -0.28928
O8 -0.01757 -0.00624 -0.00094
O9 0.12593 -0.12232 -0.28052
O10 0.01759 -0.00792 -0.00044
O11 0.12488 0.12360 0.28928
O12 0.01757 0.00624 0.00094
O13 -0.00773 0.01764 0.00016
O14 0.00773 -0.01764 -0.00016
O15 -0.00677 -0.01751 -0.00095
O16 0.00677 0.01751 0.00095
Na1 0.00066 -0.00050 -0.00058
Na2 -0.00066 0.00050 0.00058
Sb1 -0.22353 -0.22544 -0.01982
Sb2 0.22353 0.22544 0.01982
Sb3 -0.22559 0.22444 0.00055
Sb4 0.22559 -0.22444 -0.00055
Cs1 0.00004 0.00007 -0.00017
Cs2 -0.00004 -0.00007 0.00017
Cs3 -0.00423 -0.00425 0.00101
Cs4 0.00423 0.00425 -0.00101
Cs5 -0.00404 0.00443 0.00036
Cs6 0.00404 -0.00443 -0.00036
Cs7 0.00051 0.00041 -0.00101
Cs8 0.00045 0.00033 0.00001
Cs9 -0.00051 -0.00041 0.00101
Cs10 -0.00045 -0.00033 -0.00001

strain yz +2%
stress -0.0171 -0.0041 -0.0234 0.7909 -0.0001 -0.0025
ε∞ 2.901197 2.900995 2.921736 0.002379 -0.000254 -0.000078
O1 -0.10661 0.13331 -0.24262
O2 0.10661 -0.13331 0.24262
O3 -0.11021 -0.13568 0.23944
O4 0.11021 0.13568 -0.23944
O5 0.09855 -0.12194 -0.22225
O6 -0.00249 -0.00857 -0.05754
O7 0.09446 0.12007 0.22521
O8 -0.00330 0.01526 0.05775
O9 -0.09855 0.12194 0.22225
O10 0.00249 0.00857 0.05754
O11 -0.09446 -0.12007 -0.22521
O12 0.00330 -0.01526 -0.05775
O13 0.00271 0.00170 -0.03619
O14 -0.00271 -0.00170 0.03619
O15 0.00181 -0.00196 0.03636
O16 -0.00181 0.00196 -0.03636
Na1 -0.02487 -0.00028 0.00022
Na2 0.02487 0.00028 -0.00022
Sb1 -0.01351 -0.03061 0.40674
Sb2 0.01351 0.03061 -0.40674
Sb3 -0.00820 0.02058 -0.40702
Sb4 0.00820 -0.02058 0.40702
Cs1 -0.01375 -0.00015 -0.00037
Cs2 0.01375 0.00015 0.00037
Cs3 -0.00111 -0.00113 0.00055
Cs4 0.00111 0.00113 -0.00055
Cs5 -0.00053 0.00131 -0.00056
Cs6 0.00053 -0.00131 0.00056
Cs7 -0.01932 0.00012 -0.00161
Cs8 -0.02829 0.00007 -0.00029
Cs9 0.01932 -0.00012 0.00161
Cs10 0.02829 -0.00007 0.00029

strain yz -2%
stress -0.0077 -0.0113 -0.0246 -0.7892 0.0004 0.0062
ε∞ 2.901288 2.900893 2.921836 -0.002988 -0.000253 0.000078
O1 0.09886 -0.12893 0.22894
O2 -0.09886 0.12893 -0.22894
O3 0.10363 0.13127 -0.22891
O4 -0.10363 -0.13127 0.22891
O5 -0.10394 0.12473 0.23356
O6 0.00052 0.00620 0.05744
O7 -0.09941 -0.12308 -0.23404
O8 0.00132 -0.00937 -0.05763
O9 0.10394 -0.12473 -0.23356
O10 -0.00052 -0.00620 -0.05744
O11 0.09941 0.12308 0.23404
O12 -0.00132 0.00937 0.05763
O13 0.00102 0.00044 0.03613
O14 -0.00102 -0.00044 -0.03613
O15 0.00375 0.00015 -0.03625
O16 -0.00375 -0.00015 0.03625
Na1 0.02615 -0.00029 -0.00134
Na2 -0.02615 0.00029 0.00134
Sb1 0.00049 0.01459 -0.40540
Sb2 -0.00049 -0.01459 0.40540
Sb3 -0.00743 -0.00666 0.40536
Sb4 0.00743 0.00666 -0.40536
Cs1 0.01312 -0.00010 0.00000
Cs2 -0.01312 0.00010 0.00000
Cs3 -0.00050 0.00040 -0.00049
Cs4 0.00050 -0.00040 0.00049
Cs5 -0.00068 -0.00021 0.00046
Cs6 0.00068 0.00021 -0.00046
Cs7 0.01982 0.00005 -0.00035
Cs8 0.02841 0.00019 0.00032
Cs9 -0.01982 -0.00005 0.00035
Cs10 -0.02841 -0.00019 -0.00032

strain xz +2%
stress -0.0052 -0.0169 -0.0226 -0.0001 0.7903 -0.0023
ε∞ 2.900990 2.901227 2.921843 -0.000298 0.002421 -0.000028
O1 0.12242 -0.09923 0.22278
O2 -0.12242 0.09923 -0.22278
O3 -0.13217 -0.11021 0.23556
O4 0.13217 0.11021 -0.23556
O5 -0.13213 0.10446 0.24168
O6 -0.00188 -0.00312 0.03628
O7 0.12253 0.09428 0.22794
O8 -0.00113 0.00110 0.03627
O9 0.13213 -0.10446 -0.24168
O10 0.00188 0.00312 -0.03628
O11 -0.12253 -0.09428 -0.22794
O12 0.00113 -0.00110 -0.03627
O13 0.00719 0.00192 0.05754
O14 -0.00719 -0.00192 -0.05754
O15 0.00851 -0.00208 0.05744
O16 -0.00851 0.00208 -0.05744
Na1 0.00076 -0.02575 -0.00065
Na2 -0.00076 0.02575 0.00065
Sb1 -0.01806 -0.01496 0.40589
Sb2 0.01806 0.01496 -0.40589
Sb3 -0.01789 0.00708 0.40709
Sb4 0.01789 -0.00708 -0.40709
Cs1 -0.00017 -0.01966 -0.00082
Cs2 0.00017 0.01966 0.00082
Cs3 -0.00042 -0.00107 0.00052
Cs4 0.00042 0.00107 -0.00052
Cs5 -0.00016 0.00100 0.00051
Cs6 0.00016 -0.00100 -0.00051
Cs7 0.00030 -0.01347 -0.00137
Cs8 0.00016 -0.02826 -0.00057
Cs9 -0.00030 0.01347 0.00137
Cs10 -0.00016 0.02826 0.00057

strain xz -2%
stress -0.0104 -0.0077 -0.0255 0.0005 -0.7896 0.0062
ε∞ 2.900832 2.901356 2.921771 -0.000295 -0.002942 0.000026
O1 -0.12723 0.10560 -0.23550
O2 0.12723 -0.10560 0.23550
O3 0.12846 0.10343 -0.22558
O4 -0.12846 -0.10343 0.22558
O5 0.12867 -0.09866 -0.22925
O6 -0.00008 -0.00016 -0.03633
O7 -0.12534 -0.09979 -0.23721
O8 -0.00088 0.00574 -0.03602
O9 -0.12867 0.09866 0.22925
O10 0.00008 0.00016 0.03633
O11 0.12534 0.09979 0.23721
O12 0.00088 -0.00574 0.03602
O13 -0.00436 0.00021 -0.05759
O14 0.00436 -0.00021 0.05759
O15 -0.00385 0.00027 -0.05749
O16 0.00385 -0.00027 0.05749
Na1 0.00049 0.02526 -0.00047
Na2 -0.00049 -0.02526 0.00047
Sb1 0.00540 -0.00131 -0.40542
Sb2 -0.00540 0.00131 0.40542
Sb3 0.00249 0.00719 -0.40690
Sb4 -0.00249 -0.00719 0.40690
Cs1 -0.00027 0.01947 0.00044
Cs2 0.00027 -0.01947 -0.00044
Cs3 -0.00027 -0.00056 -0.00049
Cs4 0.00027 0.00056 0.00049
Cs5 -0.00014 0.00101 -0.00051
Cs6 0.00014 -0.00101 0.00051
Cs7 0.00017 0.01340 -0.00060
Cs8 0.00005 0.02844 0.00058
Cs9 -0.00017 -0.01340 0.00060
Cs10 -0.00005 -0.02844 -0.00058

strain xy +2%
stress -0.0030 -0.0050 -0.0101 -0.0038 -0.0041 0.5470
ε∞ 2.900926 2.900989 2.922207 -0.000325 -0.000233 0.004585
O1 -0.04244 0.04335 -0.10578
O2 0.04244 -0.04335 0.10578
O3 0.05350 0.05381 -0.11252
O4 -0.05350 -0.05381 0.11252
O5 -0.04301 0.04159 0.10414
O6 -0.06154 -0.13874 -0.00159
O7 0.04238 0.04179 0.10359
O8 0.06387 -0.13932 -0.00212
O9 0.04301 -0.04159 -0.10414
O10 0.06154 0.13874 0.00159
O11 -0.04238 -0.04179 -0.10359
O12 -0.06387 0.13932 0.00212
O13 0.14055 0.06220 0.00072
O14 -0.14055 -0.06220 -0.00072
O15 -0.13832 0.06338 -0.00093
O16 0.13832 -0.06338 0.00093
Na1 -0.00018 -0.00017 -0.03643
Na2 0.00018 0.00017 0.03643
Sb1 0.20548 0.20614 -0.00668
Sb2 -0.20548 -0.20614 0.00668
Sb3 -0.20504 0.20220 -0.00033
Sb4 0.20504 -0.20220 0.00033
Cs1 -0.00059 0.00093 -0.02052
Cs2 0.00059 -0.00093 0.02052
Cs3 -0.00408 -0.00391 0.00000
Cs4 0.00408 0.00391 0.00000
Cs5 0.00357 -0.00337 -0.00006
Cs6 -0.00357 0.00337 0.00006
Cs7 0.00147 0.00009 -0.02132
Cs8 -0.00024 0.00030 -0.02089
Cs9 -0.00147 -0.00009 0.02132
Cs10 0.00024 -0.00030 0.02089

strain xy -2%
stress -0.0051 -0.0029 -0.0095 0.0049 0.0044 -0.5432
ε∞ 2.900954 2.900995 2.922238 -0.000254 -0.000243 -0.004628
O1 0.04625 -0.04816 0.10687
O2 -0.04625 0.04816 -0.10687
O3 -0.04840 -0.04905 0.10885
O4 0.04840 0.04905 -0.10885
O5 0.04859 -0.04717 -0.10653
O6 0.06328 0.13944 0.00162
O7 -0.03652 -0.03637 -0.09814
O8 -0.06216 0.14206 0.00224
O9 -0.04859 0.04717 0.10653
O10 -0.06328 -0.13944 -0.00162
O11 0.03652 0.03637 0.09814
O12 0.06216 -0.14206 -0.00224
O13 -0.14089 -0.06378 -0.00089
O14 0.14089 0.06378 0.00089
O15 0.13990 -0.06149 0.00105
O16 -0.13990 0.06149 -0.00105
Na1 0.00127 -0.00023 0.03531
Na2 -0.00127 0.00023 -0.03531
Sb1 -0.20174 -0.20556 0.00797
Sb2 0.20174 0.20556 -0.00797
Sb3 0.20632 -0.20473 -0.00041
Sb4 -0.20632 0.20473 0.00041
Cs1 -0.00007 -0.00103 0.02015
Cs2 0.00007 0.00103 -0.02015
Cs3 0.00358 0.00337 0.00008
Cs4 -0.00358 -0.00337 -0.00008
Cs5 -0.00369 0.00428 -0.00001
Cs6 0.00369 -0.00428 0.00001
Cs7 -0.00092 -0.00015 0.01935
Cs8 0.00035 -0.00014 0.02091
Cs9 0.00092 0.00015 -0.01935
Cs10 -0.00035 0.00014 -0.02091
```

For the strain xx, ε∞ xx has the slope (2.895121 − 2.907445)/0.02 = -0.6162. The slope of the inverse is −ε∞⁻¹ (slope) ε∞⁻¹. Here and for the indices, ε∞ is the unstrained one of the permittivity's run, from a mesh of 2×2×2, whose xx, yy, zz, yz, xz and xy are 2.9112, 2.9112, 2.9298, -0.0003, -0.0003, 0.0000. With the light's pairs xx, yy, zz, yz, xz and xy as rows and the strains as columns, and averaged over the symmetry, p with the atoms held is:

```
 0.073   0.120   0.110   0.000   0.000   0.000
 0.120   0.073   0.110   0.000   0.000   0.000
 0.125   0.126   0.044   0.000   0.000   0.000
 0.000   0.000   0.000  -0.016   0.000   0.000
 0.000   0.000   0.000   0.000  -0.016   0.000
 0.000   0.000   0.000   0.000   0.000  -0.027
```

The strain's forces shift the atoms by the inverse of the force constants times those forces, and the Raman tensors turn the shifts into a further change of ε∞, 4π/V times their product. That adds:

```
 0.184   0.024   0.057   0.000   0.003   0.000
 0.024   0.184   0.057   0.003   0.001   0.000
 0.050   0.050   0.174  -0.003  -0.003   0.000
-0.001   0.002  -0.001   0.000   0.000  -0.001
 0.001  -0.001  -0.001   0.000   0.000   0.000
 0.000   0.000   0.000  -0.001   0.000   0.011
```

So the whole tensor is:

```
 0.257   0.144   0.166   0.000   0.002   0.000
 0.143   0.257   0.166   0.002   0.001   0.000
 0.175   0.175   0.217  -0.002  -0.003   0.000
-0.001   0.001  -0.001  -0.016   0.000  -0.001
 0.001  -0.001  -0.001   0.000  -0.016   0.000
 0.000   0.000   0.000   0.000   0.000  -0.016
```

The strain yy was repeated from a mesh of 3×3×3, which returned these values of ε∞ for its two senses:

```
2.899822 2.903585 2.917794 -0.000284 -0.000333 0.000005
2.919889 2.916620 2.939127 -0.000327 -0.000255 -0.000004
```

Its largest entry is p₂₂ = 0.257. The tests of the frequencies move the ions' part by up to 0.0011, and the Raman tensors' error by up to 0.0065. That repeat moves its column by up to 0.0041. In quadrature, and rounded up, that is ±0.008. The cutoff and the size of the strains weren't tested.

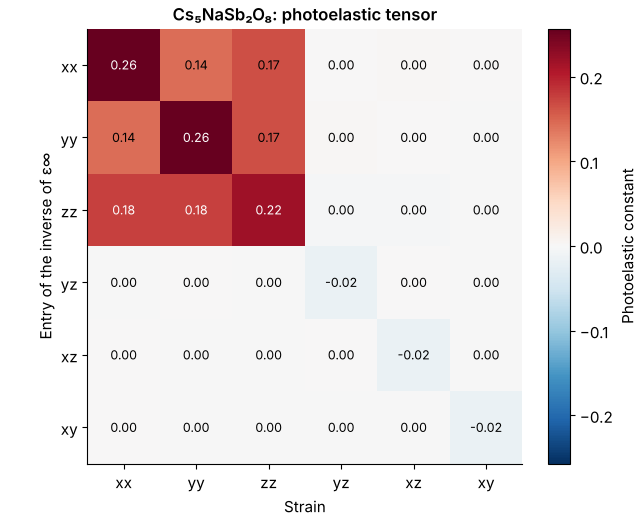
The photoelastic constants of polymorph F1 of Cs5NaSb2O8, with the atoms free: the change of each entry of the inverse of ε∞ for each strain.

The error bars are numerical, and rounded up. They leave out the functional's own error, which is usually the larger, and all effects of temperature.

```
Our DFT code, r²SCAN+rVV10, the stress and forces of a strained cell: 32 atoms (P-1 at rest), 3×3×3 k-points, 500 eV, 3 s (median of 12 runs) on one NVIDIA GB200 GPU
Our DFT code, r²SCAN, ε∞ of a strained cell: 32 atoms (P-1 at rest), 2×2×2 k-points, 500 eV, 18 s (median of 12 runs) on one NVIDIA GB200 GPU
Our DFT code, r²SCAN, ε∞ of a strained cell, from a finer mesh: 32 atoms (P-1 at rest), 3×3×3 k-points, 500 eV, 34 s (median of 2 runs) on one NVIDIA GB200 GPU
```
